# Polymorphs under pressure: KTlV6Ag2Au2O18, polymorph F1

DFT here is VASP in r²SCAN+rVV10.

The nominal charges in KTlV6Ag2Au2O18 are K +1, Tl +1, V +5, Ag +1, Au +1 and O -2.

## The polymorphs of KTlV6Ag2Au2O18 under pressure

Pressure favours the denser polymorph, since its free energy rises at a rate equal to its volume. All are counted from F1, which has the lowest free energy at 300 K among those calculated in DFT, though it need not have the lowest static energy. To first order, one that lies ΔF above it and differs in volume by ΔV overtakes it at P = −ΔF/ΔV, where one GPa times one Å³ is 6.2415 meV. The static energy ΔE gives a second estimate, without vibrations or the orderings' entropy.

No new runs are needed for this. A static energy is that of the polymorph's lowest state, as it was relaxed for the ranking in r²SCAN+rVV10, with no spin–orbit coupling, and a volume is the mean over its states by their shares at 300 K. The free energies are those of the polymorphs' ranking, which adds the learned potential's harmonic vibrations and the orderings' entropy to DFT's energies. A relaxation settles a volume only roughly, so a ΔV within a chosen 0.5%, here 0.067 Å³/atom, is taken to leave the crossing unresolved.

| polymorph | volume (Å³/atom) | ΔV (Å³/atom) | ΔF at 300 K (meV/atom) | static ΔE (meV/atom) | crossing at 300 K (GPa) | static crossing (GPa) |
| --- | --- | --- | --- | --- | --- | --- |
| F1 | 13.461 | 0.000 | 0.00 | 0.00 | — | — |
| F3-1 | 13.447 | -0.014 | +1.17 | +0.82 | unresolved | unresolved |
| F2 | 13.487 | +0.026 | +1.62 | +1.91 | unresolved | unresolved |
| F3 | 13.300 | -0.161 | +2.73 | +2.64 | 2.72 | 2.63 |
| S185 | 13.168 | -0.293 | +3.56 | +6.36 | 1.95 | 3.48 |
| S123 | 13.322 | -0.139 | +5.18 | +5.52 | 5.97 | 6.36 |
| S125 | 13.553 | +0.092 | +5.64 | +6.18 | none | none |
| S44 | 13.502 | +0.041 | +5.67 | +5.24 | unresolved | unresolved |
| S112 | 13.322 | -0.139 | +5.96 | +6.22 | 6.87 | 7.17 |
| S103 | 13.787 | +0.326 | +8.62 | +9.35 | none | none |
| S687 | 15.330 | +1.869 | +25.15 | +26.40 | none | none |
| S876 | 14.837 | +1.376 | +28.21 | +30.96 | none | none |
| S1018 | 15.013 | +1.552 | +29.01 | +32.92 | none | none |
| S1496 | 15.062 | +1.601 | +34.41 | +37.83 | none | none |
| F4-1 | 14.806 | +1.345 | +48.43 | +52.22 | none | none |

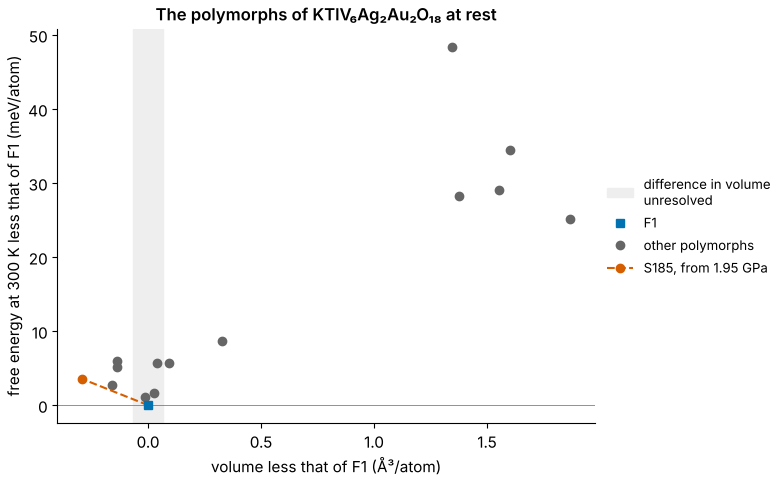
Each polymorph's free energy at 300 K against its static volume, both counted from those of F1. Pressure favours the points to the left. A dashed line leads to each polymorph that takes over, and its steepness is proportional to the pressure at which it does.

First order neglects that two polymorphs may compress differently, so it holds only at a pressure that is small beside the bulk modulus. That of F1's main ordering is 71.5 GPa, and the order is followed to a fifth of it, 14.3 GPa. At 300 K, S185 takes over from F1 at 3.56/(0.293 × 6.2415) = 1.95 GPa. Moving their difference in volume by 0.067 either way makes that 1.58 to 2.52 GPa, and each meV per atom of error in their free energies moves it by 0.55 GPa. Allowing for a volume that is up to 0.067 Å³/atom smaller than calculated, F3 might overtake F1 below 1.95 GPa.

### How far to trust it

The thermal terms are the learned potential's and harmonic, which is poor for a polymorph with soft modes, and nothing here measures their error. The volumes are static ones at rest, so thermal expansion is left out. Only polymorphs that were calculated in DFT are compared, so a denser one that is high at rest would be missed, and so would decomposition into other compounds.
